# Inelastic neutron scattering: Ba3Ta4Ga13, polymorph S3

Ba3Ta4Ga13 is treated as an alloy, with no charges.

The phonons here are calculated in the learned interatomic potential that was used for the structure search.

A neutron that creates a phonon loses that phonon's energy, so the scattering at each momentum transfer Q maps the spectrum. For one mode of angular frequency ω and eigenvector e, the strength is |Σ b·exp(−Q·U·Q/2)·(Q·e)/√m|²·(n + 1)·ħ/(2ω). Σ runs over the primitive cell's N atoms, b is the natural element's coherent scattering length in pymatgen's table, U the atom's mean square displacement, m its mass and n the mode's occupation. The dynamical matrix is taken at Q with the atoms' positions in its phases, so e already holds the phase factor through which the atoms interfere. S(Q, E) is the sum of the strengths in an energy bin, averaged over the directions of Q, and divided by N and by the bin's width. Modes under 0.1 THz are left out.

Polymorph S3's values are those of ordering S3 (Cm, 40 atoms) alone. It stands for 100% of the weight at 300 K, which is its own and that of any other orderings that weren't calculated and are assigned to it. It is periodic, so disorder among the sites isn't included.

## Polymorph S3

The phonons are the learned potential's, from a supercell of 1960 atoms. In each of 40 shells of Q, 0.25 1/Å thick, 100 vectors were drawn at random. The table gives S(Q, E) in thousandths of fm² per meV and atom, averaged over ranges of Q in 1/Å. Empty rows are skipped. Below the optical modes the scattering comes from few of the vectors, and is the least sure. Warming fills the low modes, but its thermal factor also weakens every one-phonon line, so the warm spectrum can lie under the cold one at high energies.

| Energy (meV) | 20 K, Q 0 to 2 | 20 K, Q 2 to 4 | 20 K, Q 4 to 6 | 20 K, Q 6 to 8 | 20 K, Q 8 to 10 | 300 K, Q 2 to 10 |
| --- | --- | --- | --- | --- | --- | --- |
| 0.0 to 0.8 | 0.1 | 16.0 | 4.7 | 13.8 | 3.9 | 94.6 |
| 0.8 to 1.7 | 0.1 | 1.9 | 8.9 | 22.6 | 68.9 | 172.1 |
| 1.7 to 2.5 | 0.2 | 5.7 | 24.8 | 32.5 | 53.1 | 173.9 |
| 2.5 to 3.4 | 0.2 | 11.3 | 32.7 | 43.4 | 88.4 | 212.5 |
| 3.4 to 4.2 | 0.7 | 18.5 | 53.2 | 91.5 | 128.4 | 268.4 |
| 4.2 to 5.0 | 1.2 | 29.0 | 70.9 | 136.2 | 196.5 | 332.3 |
| 5.0 to 5.9 | 2.9 | 55.3 | 133.3 | 241.0 | 363.4 | 495.5 |
| 5.9 to 6.7 | 3.2 | 48.6 | 129.9 | 233.2 | 338.8 | 470.6 |
| 6.7 to 7.6 | 4.2 | 63.6 | 170.1 | 301.8 | 454.8 | 566.5 |
| 7.6 to 8.4 | 4.4 | 50.1 | 140.3 | 236.8 | 366.5 | 427.4 |
| 8.4 to 9.3 | 4.5 | 58.3 | 160.6 | 291.0 | 448.7 | 479.3 |
| 9.3 to 10.1 | 4.1 | 57.1 | 143.0 | 265.3 | 423.1 | 419.1 |
| 10.1 to 10.9 | 4.7 | 55.0 | 152.0 | 269.8 | 413.5 | 391.9 |
| 10.9 to 11.8 | 4.5 | 53.6 | 148.8 | 260.3 | 405.6 | 371.0 |
| 11.8 to 12.6 | 5.5 | 62.5 | 164.3 | 301.0 | 452.2 | 395.1 |
| 12.6 to 13.5 | 4.5 | 45.1 | 118.9 | 211.9 | 332.8 | 277.7 |
| 13.5 to 14.3 | 4.3 | 40.8 | 107.5 | 202.2 | 299.9 | 244.7 |
| 14.3 to 15.1 | 4.5 | 42.2 | 109.2 | 202.9 | 303.7 | 235.4 |
| 15.1 to 16.0 | 3.6 | 31.8 | 84.5 | 150.7 | 226.4 | 176.9 |
| 16.0 to 16.8 | 3.3 | 25.3 | 67.0 | 125.8 | 189.0 | 142.2 |
| 16.8 to 17.7 | 3.9 | 27.7 | 68.8 | 135.9 | 202.4 | 145.4 |
| 17.7 to 18.5 | 4.4 | 27.8 | 72.0 | 133.2 | 205.6 | 140.6 |
| 18.5 to 19.3 | 3.8 | 22.1 | 59.4 | 109.0 | 171.1 | 113.0 |
| 19.3 to 20.2 | 4.6 | 25.8 | 62.7 | 120.0 | 180.4 | 119.9 |
| 20.2 to 21.0 | 5.6 | 26.7 | 69.6 | 132.9 | 203.2 | 128.5 |
| 21.0 to 21.9 | 3.3 | 13.4 | 36.2 | 67.3 | 108.6 | 63.7 |
| 21.9 to 22.7 | 3.4 | 14.6 | 38.1 | 75.0 | 110.4 | 64.3 |
| 22.7 to 23.6 | 3.2 | 15.3 | 38.5 | 75.2 | 111.5 | 66.6 |
| 23.6 to 24.4 | 4.6 | 18.0 | 48.6 | 90.0 | 142.7 | 80.1 |
| 24.4 to 25.2 | 3.1 | 11.9 | 30.2 | 61.8 | 94.1 | 52.2 |
| 25.2 to 26.1 | 4.9 | 17.4 | 46.8 | 89.1 | 149.1 | 80.1 |
| 26.1 to 26.9 | 2.5 | 9.5 | 24.6 | 44.3 | 74.9 | 42.9 |
| 26.9 to 27.8 | 3.3 | 12.0 | 29.7 | 56.6 | 93.6 | 54.9 |
| 27.8 to 28.6 | 1.5 | 5.7 | 14.2 | 27.4 | 41.9 | 24.4 |
| 28.6 to 29.4 | 1.2 | 4.0 | 10.7 | 20.1 | 32.7 | 17.9 |
| 30.3 to 31.1 | 0.5 | 2.5 | 5.9 | 12.3 | 19.9 | 11.5 |
| 31.1 to 32.0 | 0.6 | 2.4 | 6.8 | 12.5 | 20.7 | 11.9 |
| 32.0 to 32.8 | 0.6 | 2.9 | 7.2 | 15.2 | 22.1 | 13.4 |

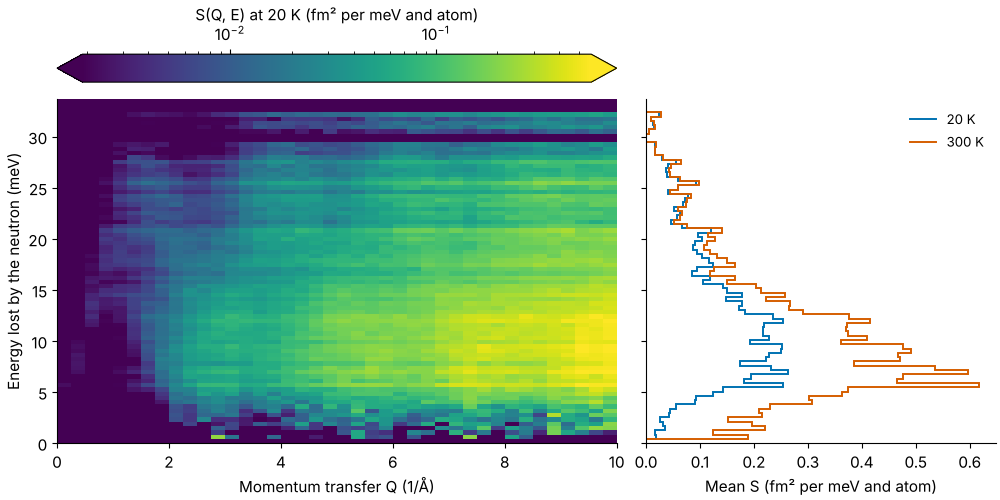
The coherent one-phonon scattering by a powder of S3 at 20 K (left, on a logarithmic scale), and its mean over Q from 2 to 10 1/Å at two temperatures (right). The speckle comes from sampling 100 vectors in each shell of Q.

These are the peaks of the mean spectrum at 20 K. A peak is a bin, 0.42 meV wide, that stands over three combined standard errors above the dip between it and any higher one. The search starts after the first bin that lies wholly above 0.1 THz, and at most the ten highest are listed.

| Energy (meV) | THz | S (fm² per meV and atom) | Standard error of S over ten batches of directions |
| --- | --- | --- | --- |
| 5.7 | 1.37 | 0.2532 | ±0.0039 |
| 6.9 | 1.68 | 0.2629 | ±0.0049 |
| 9.5 | 2.29 | 0.2521 | ±0.0029 |
| 12.0 | 2.90 | 0.2542 | ±0.0028 |
| 14.5 | 3.51 | 0.1781 | ±0.0034 |
| 16.2 | 3.92 | 0.1187 | ±0.0022 |
| 17.5 | 4.22 | 0.1238 | ±0.0020 |
| 20.8 | 5.03 | 0.1198 | ±0.0016 |
| 24.2 | 5.85 | 0.0772 | ±0.0021 |
| 25.4 | 6.15 | 0.0929 | ±0.0021 |

## Limits

The bars cover the sampling alone. Incoherent scattering, absorption, scattering by several phonons and the modes' widths are left out, as is which Q and E an instrument can reach.
